# Carrier masses and polarons: MgCu2Se3O8, polymorph S2

The bands are VASP's, in r²SCAN, with a Hubbard U where the polymorph has one.

The nominal charges in MgCu2Se3O8 are Mg +2, Cu +1, Se +4 and O -2.

## Carrier masses and polarons of MgCu2Se3O8 (S2)

The values are those of state S2, which stands for the polymorph.

### The bands

The cell, in Å, is the one relaxed in r²SCAN+rVV10, with 56 atoms. Tensors below are in its Cartesian frame, directions in square brackets are the nearest short multiples of its vectors, within 8°, and k-points are fractions of its reciprocal vectors.

```
    6.8035     0.0223     0.0442
   -0.5698     9.2228    -0.0217
   -0.0907    -0.5717    12.0102
```

The density was found in r²SCAN without spin–orbit coupling, in VASP, with plane waves to 500 eV on a 4×3×2 mesh. rVV10, which serves the forces, is left out.

VASP printed these iterations, with the energy, its change and the residuals:

```
       N       E                     dE             d eps       ncg     rms          rms(c)
DAV:   1    -0.526275345650E+03   -0.52628E+03   -0.82229E+00  7032   0.168E+01    0.598E+00
DAV:   2    -0.526269016975E+03    0.63287E-02   -0.30301E+00  7952   0.155E+01    0.464E+00
DAV:   3    -0.526170342890E+03    0.98674E-01   -0.69495E-01  9744   0.736E+00    0.136E+00
DAV:   4    -0.526173431426E+03   -0.30885E-02   -0.11590E-01  9352   0.247E+00    0.982E-01
DAV:   5    -0.526174813525E+03   -0.13821E-02   -0.39253E-02  8176   0.117E+00    0.433E-01
DAV:   6    -0.526175511201E+03   -0.69768E-03   -0.12786E-02  8960   0.809E-01    0.272E-01
DAV:   7    -0.526175824716E+03   -0.31352E-03   -0.58122E-03  7288   0.427E-01    0.158E-01
DAV:   8    -0.526175966187E+03   -0.14147E-03   -0.19384E-03  7168   0.193E-01    0.696E-02
DAV:   9    -0.526175982548E+03   -0.16361E-04   -0.16537E-04  4336   0.933E-02    0.443E-02
DAV:  10    -0.526175997948E+03   -0.15399E-04   -0.83479E-05  3776   0.499E-02    0.214E-02
DAV:  11    -0.526176001542E+03   -0.35942E-05   -0.36394E-05  3720   0.289E-02
   1 F= -.52617600E+03 E0= -.52617600E+03  d E =-.390651E-23
```

Transport needs the bands' slopes within a few kT of each edge, which a uniform mesh smooths over where a valley is narrow. So the levels were found on a 6×6×4 mesh. No band bends sharply enough near an edge to need a finer spacing there. The mesh has 76 distinct k-points. 26 valence and 11 conduction bands come within 1.2 eV of the edges, and BoltzTraP2 fitted each by a Fourier series that reaches 102 Å in real space. The density, the levels and the fit took 3716 s on 16 CPUs (AMD EPYC).

These are the levels in eV that VASP returned at those k-points, beginning with the nearest to either edge. V1 is the highest valence level and C1 the lowest conduction level.

| k | V3 | V2 | V1 | C1 | C2 | C3 |
| --- | --- | --- | --- | --- | --- | --- |
| (0, 0.167, −0.25) | 3.6141 | 3.6308 | 3.6929 | 5.6803 | 5.8518 | 6.1605 |
| (0.167, −0.167, 0.25) | 3.6004 | 3.6307 | 3.6929 | 5.7200 | 5.8450 | 6.1535 |
| (0, 0.5, 0.5) | 3.6117 | 3.6381 | 3.6863 | 5.6697 | 5.8951 | 6.1829 |
| (0, 0.333, −0.25) | 3.6270 | 3.6325 | 3.6858 | 5.6722 | 5.8703 | 6.1724 |
| (0, 0, 0.5) | 3.6012 | 3.6361 | 3.6896 | 5.7350 | 5.7985 | 6.1682 |
| (0.167, −0.333, 0.25) | 3.6023 | 3.6368 | 3.6888 | 5.6982 | 5.8638 | 6.1582 |
| (0.333, −0.333, 0.25) | 3.5923 | 3.6274 | 3.6884 | 5.7728 | 5.8953 | 6.0849 |
| (0.333, −0.167, 0.25) | 3.5928 | 3.6155 | 3.6881 | 5.7995 | 5.8900 | 6.0586 |
| (0, 0.167, 0.5) | 3.6152 | 3.6332 | 3.6880 | 5.7095 | 5.8307 | 6.1743 |
| (0.167, 0, 0.25) | 3.6086 | 3.6281 | 3.6875 | 5.7556 | 5.8065 | 6.1509 |
| (0, 0, 0.25) | 3.6088 | 3.6360 | 3.6873 | 5.7108 | 5.8099 | 6.1533 |
| (0.333, 0.5, 0.25) | 3.5983 | 3.6188 | 3.6867 | 5.7599 | 5.8774 | 6.1014 |
| (0, 0.333, 0.5) | 3.6229 | 3.6311 | 3.6864 | 5.6804 | 5.8753 | 6.1811 |
| (0.167, 0.167, −0.25) | 3.6043 | 3.6407 | 3.6856 | 5.6895 | 5.9081 | 6.1275 |
| (0, 0, 0) | 3.6107 | 3.6364 | 3.6849 | 5.6947 | 5.8118 | 6.1214 |
| (0.333, 0, 0.25) | 3.5901 | 3.6108 | 3.6849 | 5.8256 | 5.8534 | 6.0558 |
| (0.167, 0, 0) | 3.6069 | 3.6224 | 3.6845 | 5.7165 | 5.8454 | 6.1235 |
| (0.167, 0, 0.5) | 3.6092 | 3.6348 | 3.6842 | 5.7441 | 5.8334 | 6.1667 |
| (0.167, −0.167, 0.5) | 3.6051 | 3.6291 | 3.6841 | 5.7506 | 5.8245 | 6.1750 |
| (0.167, −0.333, 0.5) | 3.6087 | 3.6346 | 3.6820 | 5.7158 | 5.8664 | 6.1681 |
| (0.167, 0.5, 0.25) | 3.6051 | 3.6326 | 3.6817 | 5.7004 | 5.8522 | 6.1750 |
| (0.5, 0, 0.5) | 3.5780 | 3.6148 | 3.6809 | 5.8831 | 5.9134 | 5.9546 |
| (0.167, 0, −0.25) | 3.6029 | 3.6303 | 3.6808 | 5.7112 | 5.8697 | 6.1356 |
| (0.333, 0, 0.5) | 3.5993 | 3.6186 | 3.6808 | 5.7978 | 5.8899 | 6.0747 |
| (0.167, −0.167, 0) | 3.6071 | 3.6274 | 3.6804 | 5.7189 | 5.8322 | 6.1263 |
| (0.333, 0.5, 0) | 3.6021 | 3.6219 | 3.6798 | 5.7689 | 5.8453 | 6.1019 |
| (0.167, 0.5, 0.5) | 3.6214 | 3.6396 | 3.6796 | 5.6925 | 5.8987 | 6.1652 |
| (0.5, 0.5, 0.5) | 3.5880 | 3.6411 | 3.6795 | 5.8809 | 5.9385 | 5.9634 |
| (0, 0.167, 0) | 3.6204 | 3.6369 | 3.6786 | 5.6971 | 5.8133 | 6.1251 |
| (0.333, 0.5, 0.5) | 3.6082 | 3.6381 | 3.6779 | 5.7724 | 5.9189 | 6.0742 |
| (0.167, 0.167, 0.5) | 3.6176 | 3.6453 | 3.6777 | 5.7121 | 5.8731 | 6.1635 |
| (0.167, 0.167, 0) | 3.6001 | 3.6389 | 3.6775 | 5.7157 | 5.8490 | 6.1147 |
| (0.333, −0.167, 0.5) | 3.6031 | 3.6158 | 3.6774 | 5.8237 | 5.8639 | 6.0858 |
| (0.5, 0.5, 0.25) | 3.5875 | 3.6386 | 3.6773 | 5.8198 | 5.9296 | 6.0147 |
| (0.333, −0.333, 0) | 3.5954 | 3.6198 | 3.6771 | 5.7781 | 5.8503 | 6.1163 |
| (0.5, 0.333, −0.25) | 3.5902 | 3.6443 | 3.6771 | 5.8438 | 5.9267 | 6.0112 |
| (0.167, 0.333, −0.25) | 3.6130 | 3.6517 | 3.6767 | 5.6902 | 5.9008 | 6.1376 |
| (0.333, −0.333, 0.5) | 3.6045 | 3.6289 | 3.6766 | 5.7995 | 5.8909 | 6.0818 |
| (0.167, −0.333, 0) | 3.6113 | 3.6317 | 3.6759 | 5.7258 | 5.8113 | 6.1299 |
| (0.5, 0.167, 0.5) | 3.5799 | 3.6292 | 3.6759 | 5.8846 | 5.9208 | 5.9529 |
| (0.5, 0.167, −0.25) | 3.5873 | 3.6325 | 3.6758 | 5.8774 | 5.9147 | 5.9743 |
| (0.167, 0.333, 0.5) | 3.6269 | 3.6447 | 3.6748 | 5.6921 | 5.8995 | 6.1661 |
| (0, 0.5, 0.25) | 3.6219 | 3.6432 | 3.6741 | 5.6877 | 5.8494 | 6.1766 |
| (0.5, 0.5, 0) | 3.5787 | 3.6379 | 3.6746 | 5.7879 | 5.9061 | 6.0590 |
| (0.333, 0.167, 0.5) | 3.5982 | 3.6422 | 3.6743 | 5.7739 | 5.9128 | 6.0679 |
| (0.167, 0.5, 0) | 3.6076 | 3.6336 | 3.6741 | 5.7321 | 5.8030 | 6.1417 |
| (0.333, 0.167, −0.25) | 3.6008 | 3.6433 | 3.6738 | 5.7607 | 5.9537 | 6.0382 |
| (0.333, 0, 0) | 3.5928 | 3.6177 | 3.6737 | 5.7877 | 5.9041 | 6.0265 |
| (0.5, 0.333, 0.5) | 3.5853 | 3.6440 | 3.6730 | 5.8830 | 5.9347 | 5.9562 |
| (0.333, −0.167, 0) | 3.5974 | 3.6159 | 3.6723 | 5.7872 | 5.8804 | 6.0568 |
| (0.5, 0, 0.25) | 3.5859 | 3.6198 | 3.6713 | 5.8986 | 5.9121 | 5.9261 |
| (0.333, 0.333, 0.25) | 3.5867 | 3.6380 | 3.6707 | 5.7726 | 5.8604 | 6.0792 |
| (0, 0.167, 0.25) | 3.6229 | 3.6435 | 3.6698 | 5.7551 | 5.7641 | 6.1454 |
| (0.333, 0.333, 0) | 3.5945 | 3.6431 | 3.6696 | 5.7702 | 5.8621 | 6.0757 |
| (0.333, 0.167, 0.25) | 3.5794 | 3.6390 | 3.6695 | 5.8079 | 5.8460 | 6.0621 |
| (0.333, 0.167, 0) | 3.5868 | 3.6395 | 3.6693 | 5.7792 | 5.8904 | 6.0433 |
| (0.333, 0.333, −0.25) | 3.6079 | 3.6553 | 3.6689 | 5.7613 | 5.9240 | 6.0723 |
| (0.167, 0.167, 0.25) | 3.6169 | 3.6436 | 3.6678 | 5.7640 | 5.7937 | 6.1405 |
| (0.167, −0.167, −0.25) | 3.6156 | 3.6251 | 3.6674 | 5.7499 | 5.8135 | 6.1428 |
| (0.5, 0.333, 0) | 3.5900 | 3.6392 | 3.6673 | 5.8067 | 5.8996 | 6.0440 |
| (0.167, 0.333, 0.25) | 3.6238 | 3.6364 | 3.6664 | 5.7262 | 5.8254 | 6.1606 |
| (0.167, 0.333, 0) | 3.6008 | 3.6500 | 3.6661 | 5.7227 | 5.8283 | 6.1319 |
| (0.333, 0.333, 0.5) | 3.6044 | 3.6562 | 3.6660 | 5.7638 | 5.9234 | 6.0704 |
| (0.333, 0, −0.25) | 3.6013 | 3.6309 | 3.6655 | 5.7765 | 5.9295 | 6.0301 |
| (0, 0.333, 0) | 3.6331 | 3.6401 | 3.6643 | 5.7075 | 5.8066 | 6.1502 |
| (0, 0.333, 0.25) | 3.6279 | 3.6433 | 3.6641 | 5.7211 | 5.8046 | 6.1574 |
| (0.333, 0.5, −0.25) | 3.6135 | 3.6488 | 3.6633 | 5.7788 | 5.8823 | 6.0929 |
| (0.5, 0.333, 0.25) | 3.5756 | 3.6385 | 3.6629 | 5.8210 | 5.9204 | 5.9941 |
| (0.167, 0.5, −0.25) | 3.6205 | 3.6549 | 3.6625 | 5.7137 | 5.8554 | 6.1474 |
| (0.167, −0.333, −0.25) | 3.6199 | 3.6387 | 3.6613 | 5.7563 | 5.8011 | 6.1433 |
| (0, 0.5, 0) | 3.6344 | 3.6422 | 3.6589 | 5.7169 | 5.7973 | 6.1771 |
| (0.5, 0.167, 0.25) | 3.5818 | 3.6330 | 3.6585 | 5.8537 | 5.9108 | 5.9588 |
| (0.5, 0.167, 0) | 3.5913 | 3.6399 | 3.6552 | 5.8567 | 5.8886 | 5.9947 |
| (0.5, 0, 0) | 3.5897 | 3.6333 | 3.6549 | 5.8837 | 5.9177 | 5.9316 |
| (0.333, −0.333, −0.25) | 3.6071 | 3.6357 | 3.6547 | 5.8118 | 5.8416 | 6.1035 |
| (0.333, −0.167, −0.25) | 3.6028 | 3.6302 | 3.6511 | 5.8043 | 5.8657 | 6.0661 |

BoltzTraP2 returned 3.6945 eV for the valence band's top and 5.6678 eV for the conduction band's bottom. Their difference is a gap of 1.973 eV, against 1.989 eV in the run that relaxed the cell, which had rVV10 and other settings. A semilocal gap is too narrow, and a hybrid functional widens it by mixing in exact exchange. In separate runs in our DFT code, the dielectric-dependent hybrid of r²SCAN made this state's gap 2.077 eV wider than r²SCAN did, so for transport the two sides were moved that much further apart. That matters only for carriers that heat excites across it, and leaves the masses as they are.

A series can swing between its points, so 36 further k-points beside the edges were calculated and kept out of the fit:

| k | V1 calculated | V1 fitted | C1 calculated | C1 fitted |
| --- | --- | --- | --- | --- |
| (−0.005, 0.007, −0.482) | 3.6897 | 3.6897 | 5.7346 | 5.7346 |
| (0.026, −0.019, −0.487) | 3.6894 | 3.6893 | 5.7355 | 5.7350 |
| (0.016, 0.047, 0.452) | 3.6882 | 3.6880 | 5.7359 | 5.7353 |
| (0.068, −0.038, 0.412) | 3.6901 | 3.6903 | 5.7353 | 5.7336 |
| (−0.005, 0.174, −0.232) | 3.6924 | 3.6923 | 5.6796 | 5.6794 |
| (0.026, 0.148, −0.237) | 3.6922 | 3.6922 | 5.6801 | 5.6798 |
| (0.016, 0.214, −0.298) | 3.6926 | 3.6928 | 5.6754 | 5.6752 |
| (0.068, 0.129, −0.338) | 3.6913 | 3.6914 | 5.6875 | 5.6882 |
| (−0.005, 0.341, −0.482) | 3.6873 | 3.6875 | 5.6780 | 5.6774 |
| (0.026, 0.315, −0.487) | 3.6862 | 3.6863 | 5.6798 | 5.6797 |
| (0.016, 0.381, 0.452) | 3.6836 | 3.6831 | 5.6792 | 5.6799 |
| (0.068, 0.295, 0.412) | 3.6762 | 3.6759 | 5.6969 | 5.7023 |
| (−0.005, 0.341, −0.232) | 3.6844 | 3.6843 | 5.6737 | 5.6741 |
| (0.026, 0.315, −0.237) | 3.6854 | 3.6851 | 5.6723 | 5.6727 |
| (0.016, 0.381, −0.298) | 3.6847 | 3.6849 | 5.6712 | 5.6706 |
| (0.068, 0.295, −0.338) | 3.6878 | 3.6879 | 5.6711 | 5.6706 |
| (−0.005, −0.493, 0.268) | 3.6759 | 3.6758 | 5.6845 | 5.6844 |
| (0.026, 0.481, 0.263) | 3.6748 | 3.6750 | 5.6882 | 5.6879 |
| (0.016, −0.453, 0.202) | 3.6743 | 3.6744 | 5.6869 | 5.6883 |
| (0.068, 0.462, 0.162) | 3.6692 | 3.6682 | 5.7064 | 5.7060 |
| (−0.005, −0.493, −0.482) | 3.6861 | 3.6862 | 5.6699 | 5.6699 |
| (0.026, 0.481, −0.487) | 3.6860 | 3.6859 | 5.6701 | 5.6701 |
| (0.016, −0.453, 0.452) | 3.6866 | 3.6870 | 5.6700 | 5.6694 |
| (0.068, 0.462, 0.412) | 3.6824 | 3.6829 | 5.6763 | 5.6764 |
| (0.162, −0.326, 0.268) | 3.6893 | 3.6892 | 5.6972 | 5.6969 |
| (0.193, −0.352, 0.263) | 3.6888 | 3.6891 | 5.7052 | 5.7046 |
| (0.183, −0.286, 0.202) | 3.6893 | 3.6892 | 5.7075 | 5.7072 |
| (0.235, −0.371, 0.162) | 3.6875 | 3.6886 | 5.7228 | 5.7244 |
| (0.162, −0.159, 0.268) | 3.6931 | 3.6932 | 5.7212 | 5.7216 |
| (0.193, −0.185, 0.263) | 3.6925 | 3.6925 | 5.7277 | 5.7267 |
| (0.183, −0.119, 0.202) | 3.6918 | 3.6922 | 5.7307 | 5.7307 |
| (0.235, −0.205, 0.162) | 3.6892 | 3.6897 | 5.7367 | 5.7341 |
| (0.329, −0.326, 0.268) | 3.6885 | 3.6884 | 5.7723 | 5.7721 |
| (0.359, −0.352, 0.263) | 3.6876 | 3.6876 | 5.7865 | 5.7877 |
| (0.349, −0.286, 0.202) | 3.6864 | 3.6864 | 5.7855 | 5.7857 |
| (0.401, −0.371, 0.162) | 3.6838 | 3.6841 | 5.7966 | 5.7960 |

Over all the bands, weighted by how near each level is to its edge, the root mean square miss is 1.0 meV. The series overshoots the calculated edges by 2 meV at most.

### Valleys and band edges

A valley is a minimum of a band's distance from the gap. Minima with a barrier of under 15 meV between them count as one valley, which is placed at a point of symmetry if it holds one, and its depth is that of its lowest point. These lie within 0.3 eV of their edge. Copies are those that symmetry makes, less any that are joined in that way, and more copies or bands hold more carriers at the same energy.

| Carriers | k | Depth (eV) | Copies | Bands |
| --- | --- | --- | --- | --- |
| holes | (0, 0, 0.5) | 0.000 | 1 | 1 |
| holes | (0.317, 0.333, −0.389) | 0.036 | 1 | 1 |
| holes | (0, 0.5, 0) | 0.060 | 1 | 1 |
| holes | (0, 0.5, 0.5) | 0.090 | 1 | 1 |
| electrons | (0, 0.5, 0.5) | 0.000 | 1 | 1 |

The highest valence band is 0.04 eV wide among the calculated points, and the lowest conduction band 0.23 eV.

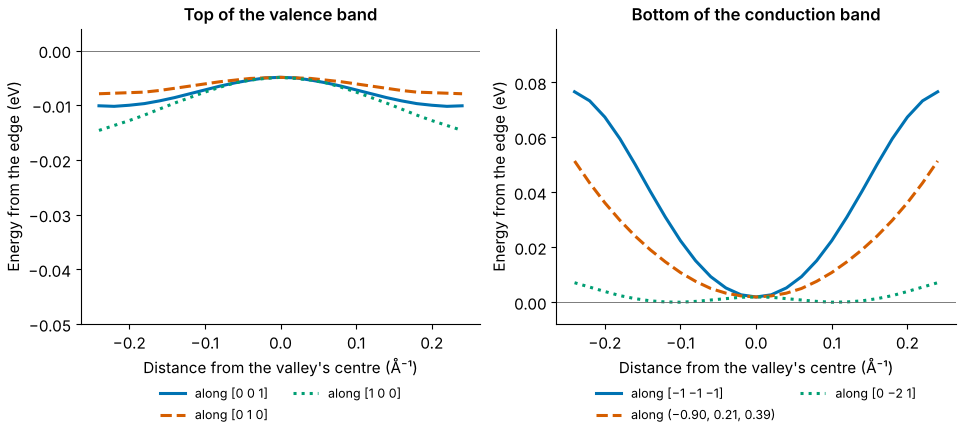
The interpolated bands of MgCu2Se3O8 (S2) near each edge, in r²SCAN, along the three principal axes of that side's conductivity. Thick lines are the band at the edge, and thin ones any of the next three that come into view. The two panels have their own scales.

The band at the holes' edge, in eV from that edge, through k = (0, 0, 0.5):

| Distance (Å⁻¹) | Along [0 0 1] | Along [0 1 0] | Along [1 0 0] |
| --- | --- | --- | --- |
| −0.24 | −0.0101 | −0.0079 | −0.0146 |
| −0.22 | −0.0102 | −0.0078 | −0.0137 |
| −0.20 | −0.0100 | −0.0077 | −0.0128 |
| −0.18 | −0.0097 | −0.0076 | −0.0118 |
| −0.16 | −0.0092 | −0.0073 | −0.0107 |
| −0.14 | −0.0086 | −0.0069 | −0.0096 |
| −0.12 | −0.0079 | −0.0065 | −0.0086 |
| −0.10 | −0.0072 | −0.0061 | −0.0076 |
| −0.08 | −0.0065 | −0.0057 | −0.0067 |
| −0.06 | −0.0059 | −0.0054 | −0.0059 |
| −0.04 | −0.0054 | −0.0051 | −0.0054 |
| −0.02 | −0.0050 | −0.0050 | −0.0051 |
| 0.00 | −0.0049 | −0.0049 | −0.0049 |
| 0.02 | −0.0050 | −0.0050 | −0.0051 |
| 0.04 | −0.0054 | −0.0051 | −0.0054 |
| 0.06 | −0.0059 | −0.0054 | −0.0059 |
| 0.08 | −0.0065 | −0.0057 | −0.0067 |
| 0.10 | −0.0072 | −0.0061 | −0.0076 |
| 0.12 | −0.0079 | −0.0065 | −0.0086 |
| 0.14 | −0.0086 | −0.0069 | −0.0096 |
| 0.16 | −0.0092 | −0.0073 | −0.0107 |
| 0.18 | −0.0097 | −0.0076 | −0.0118 |
| 0.20 | −0.0100 | −0.0077 | −0.0128 |
| 0.22 | −0.0102 | −0.0078 | −0.0137 |
| 0.24 | −0.0101 | −0.0079 | −0.0146 |

Its rise is its mean move away from the gap at ±0.04 Å⁻¹, and a parabola has m/mₑ = 3.81 eV Å² × k² over that rise. These masses are the fitted series' at this one point, and the next section's average over all the warm carriers. A rise that is smaller than the fit's miss of 1.0 meV gives only a rough one.

| Along | Rise (meV) | Mass (mₑ) |
| --- | --- | --- |
| [0 0 1] | 0.50 | 12 |
| [0 1 0] | 0.20 | flat |
| [1 0 0] | 0.50 | 12 |

The band at the electrons' edge, in eV from that edge, through k = (0, 0.5, 0.5):

| Distance (Å⁻¹) | Along [−1 −1 −1] | Along (−0.90, 0.21, 0.39) | Along [0 −2 1] |
| --- | --- | --- | --- |
| −0.24 | 0.0766 | 0.0514 | 0.0071 |
| −0.22 | 0.0733 | 0.0434 | 0.0055 |
| −0.20 | 0.0674 | 0.0362 | 0.0039 |
| −0.18 | 0.0595 | 0.0298 | 0.0024 |
| −0.16 | 0.0502 | 0.0241 | 0.0013 |
| −0.14 | 0.0404 | 0.0191 | 0.0005 |
| −0.12 | 0.0310 | 0.0147 | 0.0001 |
| −0.10 | 0.0224 | 0.0108 | 0.0000 |
| −0.08 | 0.0151 | 0.0076 | 0.0003 |
| −0.06 | 0.0093 | 0.0050 | 0.0008 |
| −0.04 | 0.0052 | 0.0033 | 0.0013 |
| −0.02 | 0.0027 | 0.0023 | 0.0018 |
| 0.00 | 0.0019 | 0.0019 | 0.0019 |
| 0.02 | 0.0027 | 0.0023 | 0.0018 |
| 0.04 | 0.0052 | 0.0033 | 0.0013 |
| 0.06 | 0.0093 | 0.0050 | 0.0008 |
| 0.08 | 0.0151 | 0.0076 | 0.0003 |
| 0.10 | 0.0224 | 0.0108 | 0.0000 |
| 0.12 | 0.0310 | 0.0147 | 0.0001 |
| 0.14 | 0.0404 | 0.0191 | 0.0005 |
| 0.16 | 0.0502 | 0.0241 | 0.0013 |
| 0.18 | 0.0595 | 0.0298 | 0.0024 |
| 0.20 | 0.0674 | 0.0362 | 0.0039 |
| 0.22 | 0.0733 | 0.0434 | 0.0055 |
| 0.24 | 0.0766 | 0.0514 | 0.0071 |

Its rises and masses are found in the same way.

| Along | Rise (meV) | Mass (mₑ) |
| --- | --- | --- |
| [−1 −1 −1] | 3.30 | 1.8 |
| (−0.90, 0.21, 0.39) | 1.40 | 4.4 |
| [0 −2 1] | −0.60 | bends towards the gap |

### Effective masses

The mass that counts for conduction averages over every valley and band that the carriers occupy. With one time τ between collisions, σ = ne²τ/m, so the calculated σ/τ and n give the tensor 1/m without any knowledge of τ.

For holes at 300 K, BoltzTraP2 returned these densities and conductivities, with σ/τ in 10¹⁶ S/(m s):

| Fermi level into the band (eV) | Holes per cm³ | xx | xy | xz | yy | yz | zz |
| --- | --- | --- | --- | --- | --- | --- | --- |
| −0.310 | 1.07×10¹⁶ | 0.0006 | 0.0000 | 0.0000 | 0.0009 | 0.0000 | 0.0012 |
| −0.290 | 2.33×10¹⁶ | 0.0012 | 0.0000 | −0.0001 | 0.0019 | 0.0000 | 0.0025 |
| −0.270 | 5.05×10¹⁶ | 0.0026 | 0.0001 | −0.0002 | 0.0041 | −0.0001 | 0.0055 |
| −0.250 | 1.09×10¹⁷ | 0.0056 | 0.0002 | −0.0004 | 0.0088 | −0.0002 | 0.0119 |
| −0.230 | 2.37×10¹⁷ | 0.0121 | 0.0003 | −0.0008 | 0.0192 | −0.0004 | 0.0258 |
| −0.210 | 5.14×10¹⁷ | 0.0263 | 0.0007 | −0.0018 | 0.0415 | −0.0009 | 0.0560 |
| −0.190 | 1.11×10¹⁸ | 0.0571 | 0.0016 | −0.0038 | 0.0899 | −0.0020 | 0.1214 |
| −0.170 | 2.42×10¹⁸ | 0.1236 | 0.0034 | −0.0082 | 0.1949 | −0.0044 | 0.2629 |
| −0.150 | 5.23×10¹⁸ | 0.2677 | 0.0073 | −0.0178 | 0.4219 | −0.0095 | 0.5691 |
| −0.130 | 1.13×10¹⁹ | 0.5789 | 0.0156 | −0.0386 | 0.9119 | −0.0205 | 1.2296 |
| −0.110 | 2.45×10¹⁹ | 1.2488 | 0.0331 | −0.0836 | 1.9653 | −0.0443 | 2.6473 |
| −0.090 | 5.26×10¹⁹ | 2.6793 | 0.0689 | −0.1803 | 4.2069 | −0.0955 | 5.6552 |

Between those rows, the 1.0×10¹⁷ holes per cm³ of a net doping of 10¹⁷ have this σ/τ, in the same unit:

```
    0.005119     0.000140    -0.000341
    0.000140     0.008071    -0.000181
   -0.000341    -0.000181     0.010891
```

Dividing by ne²/mₑ = 0.2818, also in that unit, gives 1/m in 1/mₑ:

```
    0.01816     0.00050    -0.00121
    0.00050     0.02864    -0.00064
   -0.00121    -0.00064     0.03865
```

Its principal masses are 26 along [0 0 1], over 30 along [0 1 0] and over 30 along [1 0 0]. The conductivity mass of grains side by side is their harmonic mean, 35.1 mₑ, which says only that the band is flat and its carriers are localised. The Fermi level lies 0.252 eV from the edge, inside the gap, where one parabolic band of free electrons would hold 1.45×10¹⁵ per cm³. The density-of-states mass is therefore (1.00×10¹⁷/1.45×10¹⁵)^(2/3) = 16.8 mₑ.

With four different tenths of the k-points left out of the fit, though never the two at the edges, the conductivity mass is 34.02, 35.57, 38.14 and 36.10. Its largest change, 3.0 mₑ, is taken as the error from the sampling.

For electrons at 300 K, BoltzTraP2 returned these densities and conductivities, with σ/τ in 10¹⁶ S/(m s):

| Fermi level into the band (eV) | Electrons per cm³ | xx | xy | xz | yy | yz | zz |
| --- | --- | --- | --- | --- | --- | --- | --- |
| −0.260 | 1.41×10¹⁶ | 0.0097 | 0.0016 | 0.0013 | 0.0058 | 0.0053 | 0.0089 |
| −0.240 | 3.06×10¹⁶ | 0.0210 | 0.0035 | 0.0027 | 0.0126 | 0.0114 | 0.0193 |
| −0.220 | 6.64×10¹⁶ | 0.0456 | 0.0076 | 0.0059 | 0.0274 | 0.0247 | 0.0418 |
| −0.200 | 1.44×10¹⁷ | 0.0988 | 0.0164 | 0.0129 | 0.0593 | 0.0536 | 0.0907 |
| −0.180 | 3.12×10¹⁷ | 0.2142 | 0.0356 | 0.0279 | 0.1285 | 0.1162 | 0.1965 |
| −0.160 | 6.76×10¹⁷ | 0.4641 | 0.0772 | 0.0604 | 0.2783 | 0.2517 | 0.4258 |
| −0.140 | 1.46×10¹⁸ | 1.0051 | 0.1671 | 0.1307 | 0.6025 | 0.5449 | 0.9216 |
| −0.120 | 3.17×10¹⁸ | 2.1743 | 0.3611 | 0.2825 | 1.3024 | 1.1776 | 1.9920 |
| −0.100 | 6.83×10¹⁸ | 4.6923 | 0.7777 | 0.6088 | 2.8062 | 2.5362 | 4.2908 |
| −0.080 | 1.47×10¹⁹ | 10.0754 | 1.6626 | 1.3034 | 6.0050 | 5.4219 | 9.1769 |
| −0.060 | 3.12×10¹⁹ | 21.4084 | 3.4998 | 2.7517 | 12.6677 | 11.4137 | 19.3357 |
| −0.040 | 6.49×10¹⁹ | 44.5463 | 7.1426 | 5.6490 | 25.9666 | 23.2941 | 39.5362 |

Between those rows, the 1.0×10¹⁷ electrons per cm³ of a net doping of 10¹⁷ have this σ/τ, in the same unit:

```
    0.068666     0.011423     0.008932
    0.011423     0.041184     0.037252
    0.008932     0.037252     0.063004
```

Dividing by ne²/mₑ = 0.2818, also in that unit, gives 1/m in 1/mₑ:

```
    0.24367     0.04054     0.03170
    0.04054     0.14615     0.13220
    0.03170     0.13220     0.22358
```

Its principal masses are 2.9 along [1 1 1], 4.5 along (0.90, −0.21, −0.39) and 22 along [0 2 −1]. The conductivity mass of grains side by side is their harmonic mean, 4.89 mₑ. The Fermi level lies 0.209 eV from the edge, inside the gap, where one parabolic band of free electrons would hold 7.61×10¹⁵ per cm³. The density-of-states mass is therefore (1.00×10¹⁷/7.61×10¹⁵)^(2/3) = 5.57 mₑ.

With four different tenths of the k-points left out of the fit, though never the two at the edges, the conductivity mass is 4.810, 4.882, 4.668 and 4.887. Its largest change, 0.22 mₑ, is taken as the error from the sampling. BoltzTraP2's four fits and sums, for both carriers, took 27 s on 4 CPUs (AMD EPYC).

Hotter carriers reach further from the edge, where a band is no longer a parabola and other valleys begin:

| Carriers | T (K) | Lightest | Middle | Heaviest | Conductivity mass | Density-of-states mass |
| --- | --- | --- | --- | --- | --- | --- |
| holes | 300 | 25.8 | over 30 | over 30 | over 30 | 16.8 |
| holes | 600 | over 30 | over 30 | over 30 | over 30 | 13.3 |
| holes | 900 | over 30 | over 30 | over 30 | over 30 | 10.9 |
| electrons | 300 | 2.88 | 4.53 | 21.7 | 4.89 | 5.57 |
| electrons | 600 | 4.33 | 5.74 | 27.1 | 6.79 | 4.95 |
| electrons | 900 | 5.57 | 7.56 | over 30 | 8.75 | 4.52 |

### Polarons

A carrier in a polar crystal polarises the ions round it, and drags that cloud along. The coupling comes from the gap between the electronic permittivity ε∞ and the static one ε₀, which were calculated with the infrared response:

```
    3.705    -0.035    -0.076
   -0.035     4.016     0.021
   -0.076     0.021     4.167
```

```
    7.055    -0.814     0.391
   -0.814     7.497    -0.213
    0.391    -0.213    12.500
```

For long waves along x, y and z the longitudinal modes are the zeros of ε(ω), and each contributes a part of 1/ε∞ − 1/ε₀, here divided by three for the mean over the directions. The strongest are:

| Wave along | Energy (meV) | Frequency (THz) | Part of 1/ε∞ − 1/ε₀ |
| --- | --- | --- | --- |
| z | 74.9 | 18.12 | 0.0091 |
| y | 109.7 | 26.54 | 0.0066 |
| z | 46.4 | 11.21 | 0.0059 |
| x | 93.6 | 22.63 | 0.0038 |
| z | 89.2 | 21.56 | 0.0035 |
| z | 49.0 | 11.85 | 0.0031 |
| x | 45.4 | 10.98 | 0.0029 |
| z | 73.1 | 17.67 | 0.0025 |
| x | 5.5 | 1.32 | 0.0025 |
| x | 69.6 | 16.83 | 0.0025 |
| z | 43.7 | 10.56 | 0.0022 |
| y | 94.7 | 22.89 | 0.0022 |
| z | 67.8 | 16.39 | 0.0022 |
| y | 74.5 | 18.02 | 0.0019 |
| z | 5.5 | 1.34 | 0.0019 |
| y | 28.9 | 7.00 | 0.0017 |
| y | 112.1 | 27.11 | 0.0016 |
| x | 42.1 | 10.17 | 0.0015 |
| y | 10.1 | 2.45 | 0.0014 |
| z | 35.9 | 8.69 | 0.0013 |
| y | 25.2 | 6.09 | 0.0013 |
| x | 60.8 | 14.71 | 0.0012 |
| y | 36.3 | 8.77 | 0.0012 |
| x | 39.8 | 9.62 | 0.0012 |
| y | 105.3 | 25.46 | 0.0012 |
| x | 29.8 | 7.19 | 0.0012 |
| z | 46.9 | 11.34 | 0.0012 |
| x | 88.5 | 21.39 | 0.0011 |
| x | 70.3 | 16.99 | 0.0011 |
| y | 41.8 | 10.12 | 0.0011 |

All of them add up to 0.1346. They are replaced by the one phonon that a slow carrier would absorb as often, which is 36.6 meV at 300 K.

The holes have a mass over 30, so they are localised already, and the models of a polaron and a hydrogen-like dopant don't apply to them.

For electrons, with their conductivity mass at 300 K, Fröhlich's coupling is α = (1/ε∞ − 1/ε₀) √(m Ry/ħω) = 0.1346 × √(4.89 × 13.606/0.0366) = 5.74. Feynman's model ties the carrier by a spring to a second particle that stands for the cloud, and chooses its two frequencies v and w, in units of ω, to make the energy least. At 0 K they are 4.46 and 1.95, which binds the polaron by 233 meV. At 300 K the free energy is least for 8.50 and 3.31. The length √(ħ/mω) is 6.5 Å, so the radius is 6.5 × √(3v/(2(v² − w²))) = 3.0 Å. That is under 5 Å, no more than a few bonds, so the continuum fails: its binding isn't to be believed, and its mass and mobility aren't given. Such a carrier is likely to trap itself on one site and move by hopping.

| Carriers | T (K) | Phonon (meV) | α | v | w | Radius (Å) |
| --- | --- | --- | --- | --- | --- | --- |
| electrons | 300 | 36.6 | 5.74 | 8.50 | 3.31 | 3.0 |
| electrons | 600 | 39.2 | 5.55 | 12.57 | 6.68 | 2.6 |
| electrons | 900 | 39.5 | 5.53 | 17.12 | 10.42 | 2.3 |

The model takes one round, parabolic band, with its mass at 300 K in every row, and one phonon, and leaves out the short-range pull of the lattice, which can trap a carrier even where the radius is large.

### The undoped crystal, and its dopants

A band holds carriers as N = 2(m kT/2πħ²)^(3/2) levels at its edge would, with m the density-of-states mass above. Heat then excites nᵢ = √(N_c N_v) exp(−E_g/2kT) of each kind. The gap is 1.973 + 2.077 = 4.050 eV, with the correction from the dielectric-dependent hybrid of r²SCAN, and is kept at its value for atoms at rest. Hybrids differ in how much exact exchange they mix in, and so in the gap. In the calculation of this polymorph's optics, HSE06 widens it by 3.172 − 1.990 = 1.182 eV. That would multiply nᵢ at 300 K by exp((2.077 − 1.182) eV/2kT), which is about 3.3×10⁷, and shows how uncertain nᵢ is.

| T (K) | N_c (per cm³) | N_v (per cm³) | E_g/2kT | nᵢ (per cm³) | Fermi level above the valence top (eV) |
| --- | --- | --- | --- | --- | --- |
| 300 | 3.30×10²⁰ | 1.73×10²¹ | 78.33 | 7.21×10⁻¹⁴ | 2.047 |
| 600 | 7.81×10²⁰ | 3.43×10²¹ | 39.17 | 16000 | 2.063 |
| 900 | 1.25×10²¹ | 4.72×10²¹ | 26.11 | 1.11×10¹⁰ | 2.077 |

A singly charged donor that kept the band's shape would hold one of its electrons as a hydrogen atom does. With the mean static permittivity of 9.017, it is bound by 13.606 eV × 4.89/9.017² = 818 meV, at a radius of 0.529 Å × 9.017/4.89 = 0.98 Å. That is under 5 Å, too small for this picture, so the real level depends on the dopant and is likely to be deep.

### Limits

A mass's error bar is its largest change when a tenth of the k-points is left out of the fit. That covers the sampling alone, and not the functional or the model. Spin–orbit coupling is left out of S2, though heavy elements make up much of a band edge in the run that relaxed the cell, so that side's mass is uncertain. No Boltzmann mobility is given for holes. The holes' conductivity mass is over 3 electron masses, so they would go only about an atomic spacing between collisions, and band transport doesn't describe them. No Boltzmann mobility is given for electrons. The electrons' conductivity mass is over 3 electron masses, so they would go only about an atomic spacing between collisions, and band transport doesn't describe them. Whether the crystal can be doped is a question for its defects.
